# Thermoelectric transport: Na15TaVSbO15, polymorph F2

The bands are VASP's, in r²SCAN, with a Hubbard U where the polymorph has one.

The nominal charges in Na15TaVSbO15 are Na +1, Ta +5, V +5, Sb +5 and O -2.

## Thermoelectric transport in Na15TaVSbO15 (F2)

The values are those of state F2-1, which stands for the polymorph. The bands, and any rates of scattering, are those of the calculation of the carriers.

### From the bands alone

The Seebeck coefficient S is the mean entropy that a carrier takes with it, over its charge. It depends on how the time between collisions changes with energy, and not on its size, so with few carriers, all of one kind, the bands nearly settle it. Rigid bands are filled to each doping. Two simple models show how much it hangs on the scattering: one time for all carriers, and a rate in proportion to the density of states, as sound waves give. σ/τ is the conductivity for each second of that one time. A mean S is tr(σS)/tr σ, in which each direction counts by its conductivity, so off-diagonal terms can put it outside the three entries shown. The second model's rate can turn the sign of S, which is that model's doing and no prediction. Where heat excites about as many carriers as the doping gives, electrons and holes cancel in S, which then hangs on the gap and on the ratio of their times.

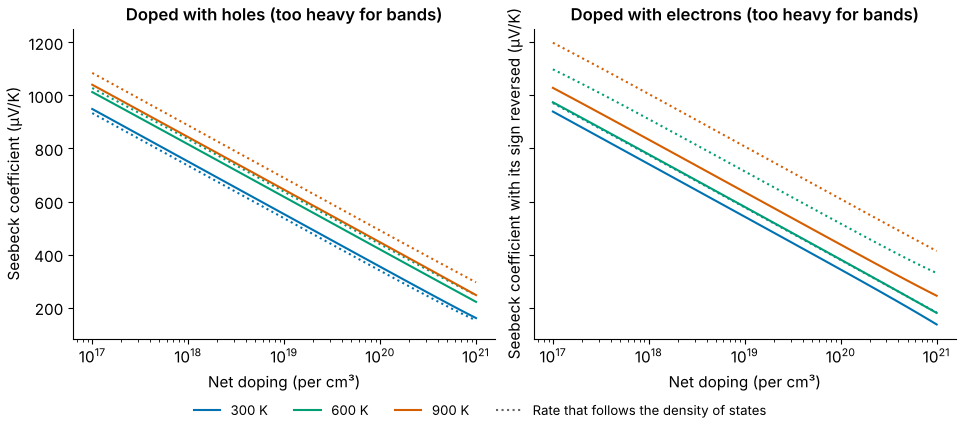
The Seebeck coefficient of Na15TaVSbO15 (F2) from its bands alone, for grains side by side. Solid lines give every carrier the same time between collisions, and dotted ones a rate of scattering in proportion to the density of states. Where the carriers are too heavy for bands, the values are only formal.

With holes, which are too heavy for band transport, so that these are formal values, BoltzTraP2's sums give the following, with S in μV/K:

| T (K) | Net doping per cm³ | Fermi level into the band (eV) | S xx | S yy | S zz | Mean S | Mean S in the second model | σ/τ (S/(m s)) |
| --- | --- | --- | --- | --- | --- | --- | --- | --- |
| 300 | 10¹⁷ | −0.249 | +946 | +938 | +1056 | +949 | +933 | 7.98×10¹³ |
| 300 | 3×10¹⁷ | −0.220 | +851 | +843 | +961 | +854 | +839 | 2.39×10¹⁴ |
| 300 | 10¹⁸ | −0.189 | +748 | +739 | +858 | +751 | +735 | 7.98×10¹⁴ |
| 300 | 3×10¹⁸ | −0.161 | +653 | +645 | +763 | +656 | +640 | 2.39×10¹⁵ |
| 300 | 10¹⁹ | −0.129 | +549 | +541 | +659 | +552 | +537 | 7.96×10¹⁵ |
| 300 | 3×10¹⁹ | −0.101 | +455 | +446 | +565 | +458 | +442 | 2.38×10¹⁶ |
| 300 | 10²⁰ | −0.069 | +351 | +342 | +461 | +354 | +339 | 7.79×10¹⁶ |
| 300 | 3×10²⁰ | −0.040 | +257 | +248 | +368 | +260 | +247 | 2.23×10¹⁷ |
| 300 | 10²¹ | −0.004 | +157 | +143 | +265 | +160 | +152 | 6.31×10¹⁷ |
| 600 | 10¹⁷ | −0.542 | +1013 | +989 | +1056 | +1013 | +1028 | 4.25×10¹³ |
| 600 | 3×10¹⁷ | −0.485 | +919 | +894 | +962 | +919 | +936 | 1.28×10¹⁴ |
| 600 | 10¹⁸ | −0.423 | +816 | +790 | +858 | +816 | +835 | 4.26×10¹⁴ |
| 600 | 3×10¹⁸ | −0.366 | +721 | +696 | +763 | +721 | +740 | 1.28×10¹⁵ |
| 600 | 10¹⁹ | −0.304 | +618 | +592 | +660 | +617 | +637 | 4.26×10¹⁵ |
| 600 | 3×10¹⁹ | −0.247 | +523 | +497 | +565 | +523 | +542 | 1.27×10¹⁶ |
| 600 | 10²⁰ | −0.184 | +419 | +393 | +461 | +419 | +439 | 4.22×10¹⁶ |
| 600 | 3×10²⁰ | −0.126 | +325 | +298 | +365 | +325 | +346 | 1.24×10¹⁷ |
| 600 | 10²¹ | −0.060 | +222 | +193 | +257 | +221 | +246 | 3.86×10¹⁷ |
| 900 | 10¹⁷ | −0.843 | +1043 | +1012 | +1052 | +1040 | +1085 | 3.19×10¹³ |
| 900 | 3×10¹⁷ | −0.758 | +949 | +918 | +959 | +946 | +991 | 9.56×10¹³ |
| 900 | 10¹⁸ | −0.665 | +845 | +815 | +856 | +843 | +887 | 3.19×10¹⁴ |
| 900 | 3×10¹⁸ | −0.579 | +751 | +720 | +761 | +748 | +792 | 9.56×10¹⁴ |
| 900 | 10¹⁹ | −0.486 | +647 | +617 | +658 | +645 | +689 | 3.19×10¹⁵ |
| 900 | 3×10¹⁹ | −0.401 | +552 | +522 | +563 | +550 | +594 | 9.55×10¹⁵ |
| 900 | 10²⁰ | −0.307 | +449 | +418 | +459 | +446 | +491 | 3.17×10¹⁶ |
| 900 | 3×10²⁰ | −0.220 | +354 | +323 | +363 | +351 | +397 | 9.38×10¹⁶ |
| 900 | 10²¹ | −0.121 | +250 | +218 | +256 | +247 | +295 | 2.99×10¹⁷ |

With four different tenths of the k-points left out of the fit, the mean S at 300 K and 10¹⁹ holes per cm³ is +552.2, +551.8, +552.2 and +552.0.

With electrons, which are too heavy for band transport, so that these are formal values, BoltzTraP2's sums give the following, with S in μV/K:

| T (K) | Net doping per cm³ | Fermi level into the band (eV) | S xx | S yy | S zz | Mean S | Mean S in the second model | σ/τ (S/(m s)) |
| --- | --- | --- | --- | --- | --- | --- | --- | --- |
| 300 | 10¹⁷ | −0.246 | −926 | −982 | −1003 | −939 | −971 | 1.19×10¹⁴ |
| 300 | 3×10¹⁷ | −0.217 | −831 | −888 | −909 | −845 | −878 | 3.58×10¹⁴ |
| 300 | 10¹⁸ | −0.186 | −727 | −785 | −805 | −741 | −775 | 1.19×10¹⁵ |
| 300 | 3×10¹⁸ | −0.158 | −633 | −690 | −711 | −646 | −681 | 3.58×10¹⁵ |
| 300 | 10¹⁹ | −0.127 | −529 | −586 | −607 | −543 | −578 | 1.19×10¹⁶ |
| 300 | 3×10¹⁹ | −0.098 | −434 | −492 | −512 | −448 | −483 | 3.57×10¹⁶ |
| 300 | 10²⁰ | −0.066 | −329 | −387 | −408 | −343 | −379 | 1.18×10¹⁷ |
| 300 | 3×10²⁰ | −0.036 | −232 | −291 | −311 | −247 | −285 | 3.44×10¹⁷ |
| 300 | 10²¹ | +0.003 | −118 | −181 | −200 | −136 | −181 | 1.03×10¹⁸ |
| 600 | 10¹⁷ | −0.525 | −954 | −1026 | −1023 | −974 | −1099 | 7.44×10¹³ |
| 600 | 3×10¹⁷ | −0.468 | −860 | −935 | −931 | −881 | −1011 | 2.23×10¹⁴ |
| 600 | 10¹⁸ | −0.406 | −757 | −833 | −828 | −778 | −911 | 7.45×10¹⁴ |
| 600 | 3×10¹⁸ | −0.349 | −662 | −739 | −734 | −683 | −817 | 2.24×10¹⁵ |
| 600 | 10¹⁹ | −0.287 | −558 | −636 | −630 | −580 | −714 | 7.45×10¹⁵ |
| 600 | 3×10¹⁹ | −0.230 | −464 | −541 | −535 | −485 | −619 | 2.23×10¹⁶ |
| 600 | 10²⁰ | −0.167 | −359 | −438 | −431 | −381 | −516 | 7.37×10¹⁶ |
| 600 | 3×10²⁰ | −0.108 | −263 | −343 | −335 | −285 | −424 | 2.16×10¹⁷ |
| 600 | 10²¹ | −0.037 | −155 | −241 | −229 | −180 | −330 | 6.55×10¹⁷ |
| 900 | 10¹⁷ | −0.813 | −996 | −1114 | −1075 | −1029 | −1199 | 6.02×10¹³ |
| 900 | 3×10¹⁷ | −0.728 | −903 | −1022 | −982 | −936 | −1108 | 1.81×10¹⁴ |
| 900 | 10¹⁸ | −0.634 | −800 | −920 | −879 | −833 | −1005 | 6.05×10¹⁴ |
| 900 | 3×10¹⁸ | −0.549 | −706 | −826 | −784 | −739 | −911 | 1.81×10¹⁵ |
| 900 | 10¹⁹ | −0.456 | −602 | −722 | −681 | −635 | −808 | 6.04×10¹⁵ |
| 900 | 3×10¹⁹ | −0.370 | −507 | −628 | −586 | −541 | −713 | 1.81×10¹⁶ |
| 900 | 10²⁰ | −0.276 | −404 | −524 | −483 | −437 | −609 | 6.00×10¹⁶ |
| 900 | 3×10²⁰ | −0.188 | −309 | −431 | −388 | −344 | −515 | 1.77×10¹⁷ |
| 900 | 10²¹ | −0.086 | −208 | −332 | −286 | −245 | −413 | 5.59×10¹⁷ |

With four different tenths of the k-points left out of the fit, the mean S at 300 K and 10¹⁹ electrons per cm³ is −542.6, −542.6, −542.7 and −542.2.

### Limits

The error bar on a Seebeck coefficient from the bands alone is its largest change when a tenth of the k-points is left out of the fit. That covers the sampling alone, and not the functional or the model. No power factor is given for holes. The holes' conductivity mass is over 3 electron masses, so they would go only about an atomic spacing between collisions, and band transport doesn't describe them. No power factor is given for electrons. The electrons' conductivity mass is over 3 electron masses, so they would go only about an atomic spacing between collisions, and band transport doesn't describe them. The holes are so heavy that they may hop, and the Seebeck coefficient of a band then doesn't apply. The electrons are so heavy that they may hop, and the Seebeck coefficient of a band then doesn't apply. The bands are taken as rigid, and as they are at 0 K. Whether the crystal can be doped so far, or survives these temperatures, isn't decided here.
